# The orderings of NaZn2AsSe on framework F1

The nominal charges in NaZn2AsSe are Na +1, Zn +2, As -3 and Se -2. This lists ways in which its elements can be arranged on one framework, each relaxed, atoms and cell together. These energies come from a learned interatomic potential, not from DFT, and are for static structures at zero pressure.

Framework F1 was taken from state S1. In its cell of 40 atoms, As and Se share sites, which gives 12870 arrangements. With the shared sites taken as alike it has space group P-3m1, and 16 symmetry operations map the cell on itself. Symmetry leaves 854 distinct ones, and all were relaxed.

The mean cell, in Å and degrees: a 8.226, b 8.309, c 13.072, α 80.3, β 99.0, γ 104.3
Its other atoms, in fractional coordinates:
Na 0.375 0.625 0.875
Na 0.125 0.374 0.124
Na 0.375 0.123 0.374
Na 0.125 0.875 0.625
Na 0.875 0.625 0.875
Na 0.624 0.374 0.124
Na 0.874 0.123 0.375
Na 0.625 0.876 0.625
Zn 0.285 0.186 0.952
Zn 0.217 0.819 0.051
Zn 0.466 0.568 0.300
Zn 0.031 0.433 0.700
Zn 0.282 0.679 0.448
Zn 0.215 0.317 0.550
Zn 0.469 0.072 0.803
Zn 0.032 0.931 0.198
Zn 0.783 0.185 0.951
Zn 0.718 0.818 0.050
Zn 0.967 0.566 0.298
Zn 0.536 0.435 0.701
Zn 0.783 0.683 0.451
Zn 0.720 0.322 0.553
Zn 0.968 0.069 0.802
Zn 0.533 0.932 0.198
The shared sites:
1 0.308 0.592 0.642
2 0.191 0.406 0.357
3 0.441 0.656 0.107
4 0.059 0.343 0.892
5 0.309 0.092 0.143
6 0.191 0.906 0.857
7 0.441 0.157 0.607
8 0.058 0.841 0.392
9 0.809 0.594 0.642
10 0.691 0.407 0.357
11 0.940 0.655 0.107
12 0.559 0.343 0.892
13 0.809 0.092 0.143
14 0.690 0.907 0.857
15 0.941 0.156 0.607
16 0.558 0.842 0.392

Each line gives the elements on the shared sites in that order, the space group before relaxing if it isn't P1, the number of arrangements that symmetry makes the same as this one, the relaxed volume in Å³/atom, and the energy in meV per atom above the lowest state of NaZn2AsSe that the search found. These are the 100 lowest of the 854, in no order.

As As Se As As Se Se Se As Se As As Se Se Se As, ×16, 21.16, +2.3
As Se Se As As Se As Se As As As Se As Se Se Se, ×16, 21.13, +5.4
Se As Se Se As As Se As Se Se Se As As Se As As, ×16, 21.15, +5.2
As Se Se Se Se As As Se Se As As As As Se Se As, ×16, 21.12, +5.4
Se As Se As As Se Se Se As As As As Se Se Se As, ×16, 21.16, +5.1
As Se Se As As Se Se As Se Se Se As As Se As As, ×16, 21.21, +2.0
As Se As Se Se As As As Se As Se Se As As Se Se, ×16, 21.13, +3.2
As As As As As Se Se As As Se Se Se Se As Se Se, ×16, 21.13, +3.4
As As As Se Se Se Se Se As Se As As As Se As Se, ×16, 21.13, +5.2
As Se As As As Se Se As Se Se Se Se Se As As As, ×16, 21.13, +5.2
As Se As Se Se As Se As Se Se Se As As Se As As, ×16, 21.12, +3.3
Se As Se Se As As As Se As Se Se Se As As Se As, P-1, ×8, 21.13, +3.0
As Se Se As As Se As As Se As Se Se As As Se Se, ×16, 21.12, +2.7
Se As Se Se As As As Se Se As Se Se As As As Se, Cm, ×8, 21.18, +0.8
As Se As Se Se As As Se As As As Se As Se Se Se, ×16, 21.12, +5.4
Se As Se Se As As As As Se As Se Se As As Se Se, ×16, 21.16, +5.4
As Se As Se Se As As Se Se As As Se Se As Se As, ×16, 21.18, +2.9
Se As Se As As Se Se As As As Se As As Se Se Se, ×16, 21.18, +3.4
As As Se As As Se Se Se Se As As As Se As Se Se, ×16, 21.14, +3.8
As Se As As Se As Se As As Se As Se Se As Se Se, ×16, 21.18, +3.2
As Se As As As Se Se Se As Se As As Se Se Se As, ×16, 21.19, +3.6
As Se Se Se Se As As Se Se As As Se As Se As As, ×16, 21.14, +5.3
As Se As Se As Se As Se Se As As Se Se As As Se, ×8, 21.14, +3.6
As Se As Se Se As Se As Se Se Se Se As As As As, P-1, ×8, 21.14, +3.4
As As Se As As Se Se As As Se Se Se As As Se Se, ×16, 21.16, +4.9
Se As As As As Se Se Se As As Se As Se Se As Se, P-1, ×8, 21.16, +4.4
Se As As Se As As As Se Se As Se Se Se As As Se, ×16, 21.23, +2.4
As As As Se Se As Se As As Se Se Se As As Se Se, ×16, 21.12, +3.6
As Se As Se Se As As As Se As Se As As Se Se Se, ×16, 21.11, +5.1
As Se As As As Se Se As As Se Se As As Se Se Se, ×16, 21.22, +3.4
As As Se As As Se Se Se Se As As Se Se As As Se, ×16, 21.12, +5.0
As Se As As Se As Se Se As Se As Se Se As Se As, ×16, 21.18, +3.5
Se As Se Se As Se As Se Se Se As As Se As As As, ×16, 21.12, +3.4
Se As As Se Se Se As Se As As As As Se As Se Se, ×16, 21.18, +5.0
Se Se As Se As As As As Se Se Se Se Se As As As, ×16, 21.16, +2.6
Se Se Se As As Se As As As As Se As As Se Se Se, ×16, 21.17, +4.2
Se Se As Se As As As As As Se Se Se As Se As Se, ×16, 21.13, +5.0
Se Se As Se Se Se As Se Se As As As Se As As As, ×8, 21.16, +5.0
Se Se As As As Se As As As As Se Se Se As Se Se, ×16, 21.10, +4.0
Se Se Se Se As As As As Se Se Se As As Se As As, ×16, 21.15, +2.1
As As As Se Se As Se Se As Se Se Se As As Se As, P-1, ×8, 21.12, +5.3
As Se As As As Se As As As Se Se Se Se As Se Se, ×16, 21.13, +4.3
As Se As Se Se As Se As Se Se As Se Se As As As, ×16, 21.17, +1.6
Se As As Se As Se Se As As Se Se As Se As As Se, C2/m, ×2, 21.12, +3.2
As As Se As As As Se Se As As Se Se As Se Se Se, ×16, 21.14, +4.1
As Se As As Se Se Se As As Se Se As Se As Se As, ×16, 21.20, +3.2
Se As Se Se As As As As As Se Se Se As Se As Se, ×16, 21.15, +3.9
Se Se Se As As Se As As Se As Se Se Se As As As, ×16, 21.14, +4.2
As As As As As Se Se Se Se As Se Se Se As As Se, ×16, 21.13, +5.1
As Se Se Se As As As Se Se As Se Se As As Se As, P-1, ×8, 21.14, +3.5
Se As Se Se As As As As As Se Se Se As As Se Se, ×16, 21.13, +2.9
As Se As As Se As Se As Se As As As Se Se Se Se, ×16, 21.13, +4.6
As Se As Se Se As As As Se Se Se Se Se As As As, ×16, 21.18, +3.5
As Se Se As As Se Se As Se Se As As Se Se As As, ×8, 21.14, +4.2
As As Se Se As As Se Se As As Se Se As As Se Se, C2/m, ×2, 21.12, +3.2
As Se As As Se As Se As As As As Se Se Se Se Se, ×16, 21.15, +3.7
Se As Se Se Se As Se Se As Se As As As Se As As, P-1, ×4, 21.09, +1.5
As Se As As Se Se Se As Se As As Se Se As As Se, ×16, 21.13, +4.9
Se As As Se Se As Se Se As Se As Se Se As As As, ×16, 21.17, +2.4
Se As Se Se Se As As Se As As As Se As As Se Se, ×16, 21.16, +4.9
Se As Se Se As Se As As Se Se Se As Se As As As, ×16, 21.14, +5.0
As As Se As As Se Se Se As As Se Se As As Se Se, ×16, 21.13, +3.6
As Se As As Se As Se As As Se Se Se Se As Se As, ×16, 21.18, +1.9
As Se As Se As Se As As Se Se As Se Se As As Se, ×16, 21.13, +5.2
As Se As As Se As Se As As Se Se As Se Se Se As, ×16, 21.20, +3.4
Se As As As Se Se Se As As As Se As Se As Se Se, ×16, 21.13, +5.1
Se Se Se As As Se As As Se As Se Se As As As Se, P-1, ×8, 21.14, +3.2
Se As Se Se As As As As Se Se Se Se As As As Se, ×16, 21.17, +2.0
Se As Se Se As Se As As As Se Se Se As As As Se, ×16, 21.15, +4.4
As Se As As Se Se Se As Se As As As Se Se As Se, P-1, ×8, 21.12, +3.4
Se As Se As As Se Se Se As Se As As Se As Se As, ×16, 21.12, +5.0
Se Se As Se As Se As As Se Se Se As Se As As As, P-1, ×8, 21.13, +4.1
As Se Se As Se Se Se As As Se As Se As As Se As, ×16, 21.19, +5.1
Se Se Se Se Se As As Se Se As As As As Se As As, ×16, 21.13, +3.4
Se As Se Se Se As Se Se As Se As Se As As As As, ×16, 21.13, +3.1
As Se Se As As As As As Se Se Se Se Se As Se As, ×16, 21.16, +5.1
As Se As As Se Se As Se As As As Se Se As Se Se, ×16, 21.15, +4.9
Se As As Se Se As Se As As Se Se As As Se As Se, P-1, ×8, 21.10, +2.3
As Se Se As Se As Se Se As As As Se As Se Se As, ×16, 21.14, +4.1
Se As Se Se As Se As As Se As Se Se As As As Se, ×16, 21.18, +3.6
As Se As Se Se As Se As Se As Se As As Se As Se, P2/m, ×2, 21.08, +2.7
As Se As Se Se Se Se Se As Se As As As Se As As, ×16, 21.13, +5.3
As Se As As As Se Se As As Se Se Se Se As Se As, ×16, 21.17, +2.4
Se As Se Se As Se As Se As Se Se Se As As As As, ×16, 21.14, +4.2
Se As Se Se As Se As Se Se As As Se Se As As As, ×16, 21.18, +5.2
As Se As As Se Se Se Se Se As As As Se As Se As, ×16, 21.14, +4.4
Se As As Se Se As As As As Se Se Se Se As As Se, ×16, 21.18, +5.4
As Se As As Se Se Se Se As As As As As Se Se Se, ×16, 21.17, +2.1
As As As As Se Se Se Se As As As As Se Se Se Se, C2/m, ×4, 21.17, 0.0
As Se Se As As Se As As Se As Se Se Se As Se As, ×16, 21.13, +4.2
As Se Se As As Se Se As As Se Se As As Se Se As, P3m1, ×2, 21.30, +0.2
As Se Se Se As Se As Se Se Se As As As Se As As, ×16, 21.13, +5.3
Se As Se Se Se As Se As As Se As As As Se As Se, ×16, 21.12, +5.0
Se Se Se As As Se As As Se As As As Se Se As Se, P-1, ×8, 21.13, +4.8
Se Se Se Se Se As As As As Se As Se As As Se As, ×16, 21.15, +3.8
As Se Se As Se As Se As Se As Se As As Se Se As, ×8, 21.14, +4.6
Se Se As Se Se As As As Se As As As Se Se As Se, ×8, 21.14, +4.6
As Se As Se As As As As Se Se Se Se Se As Se As, P-1, ×8, 21.15, +3.8
Se As As As As Se Se Se Se As Se As Se As As Se, ×16, 21.16, +5.2
As Se As Se As Se As Se Se Se As Se Se As As As, ×16, 21.13, +5.1

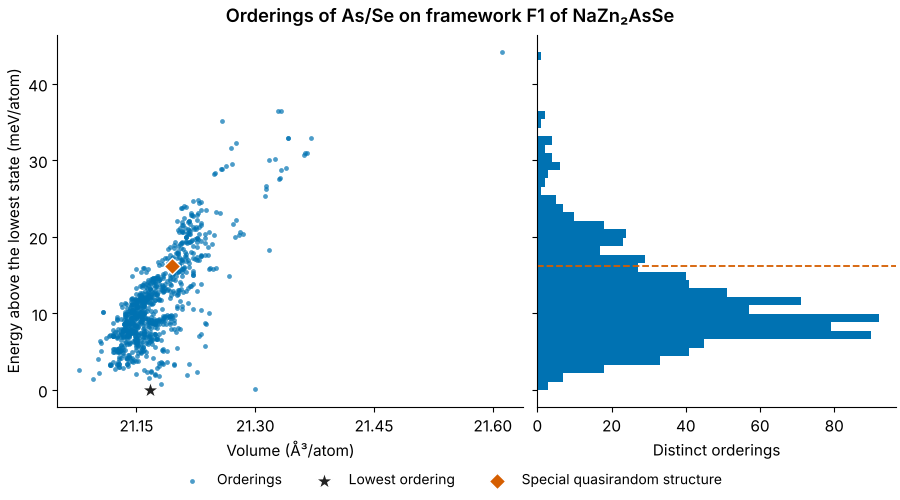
The 854 distinct orderings of As/Se in the 40-atom cell of framework F1 lie from 0.0 to +44.2 meV/atom once relaxed. The special quasirandom structure lies at +16.2. The mean over all arrangements is +11.7.
